# Charges and bonding: TlAgAs3AuO9, polymorph S32

The nominal charges in TlAgAs3AuO9 are Tl +1, Ag +1, As +5, Au +1 and O -2.

Values are for ordering S32 (C2/m) alone. It stands for 100% of this polymorph's weight at 300 K, which includes any orderings that have no DFT of their own.

Bader's analysis divides space at the surfaces across which the electron density has no gradient, so that each nucleus has a basin. The basins were found in the density of all electrons, rebuilt from the projector-augmented waves, with the weights of Yu and Trinkle in critic2. The smooth valence density was then added up in them, since a grid can't resolve the cusps at the nuclei.

The cell has 30 atoms, and these vectors in Å, which fix the axes x, y and z and all fractional coordinates: a₁ = (1.4555, 0.0000, -6.2448); a₂ = (0.0000, -8.4615, 0.0000); a₃ = (-7.3418, 4.2308, -0.0242). The density is that of r²SCAN+rVV10 in VASP at 600 eV, on a 3×3×3 mesh of k-points, and is tabulated on a grid of 96×128×128 points.

```
       N       E                     dE             d eps       ncg     rms          rms(c)
DAV:   1    -0.463555065706E+03   -0.46356E+03   -0.67605E+00  5152   0.207E+01    0.608E+00
DAV:   2    -0.463595712348E+03   -0.40647E-01   -0.84613E-01  5632   0.827E+00    0.390E+00
DAV:   3    -0.463597635249E+03   -0.19229E-02   -0.12968E-01  5952   0.323E+00    0.937E-01
DAV:   4    -0.463598020176E+03   -0.38493E-03   -0.23284E-02  5208   0.213E+00    0.263E-01
DAV:   5    -0.463598801312E+03   -0.78114E-03   -0.11097E-02  6360   0.869E-01    0.958E-02
DAV:   6    -0.463599104119E+03   -0.30281E-03   -0.34732E-03  4432   0.833E-01    0.518E-02
DAV:   7    -0.463599407324E+03   -0.30320E-03   -0.28191E-03  5984   0.280E-01    0.258E-02
DAV:   8    -0.463599456637E+03   -0.49314E-04   -0.50343E-04  3976   0.130E-01    0.104E-02
DAV:   9    -0.463599459762E+03   -0.31249E-05   -0.29373E-05  2960   0.911E-02
   1 F= -.46359946E+03 E0= -.46359946E+03  d E =-.651685E-23
```

This is critic2's table, with the atoms in order of atomic number. Volumes are in bohr³, each of 0.14818 Å³. The last column has the valence electrons in each basin, and the columns cp, ncp and mult, which label the sites, aren't used. Nor are Pop and Lap, the sums of the whole density and its Laplacian, which the cusps spoil.

```
* Integrated atomic properties
# Integrable properties 1 to 4
# Id   cp   ncp   Name  Z   mult     Volume            Pop             Lap          electrons
  1    1    1      O    8   --   7.82402634E+01  9.21510572E+00  1.53367297E+00  7.15115441E+00
  2    2    2      O    8   --   7.59785008E+01  9.08870798E+00 -8.38626875E-01  7.09818883E+00
  3    3    3      O    8   --   8.78252122E+01  9.28562491E+00  2.45615079E+00  7.19071931E+00
  4    4    4      O    8   --   7.92526459E+01  9.14449288E+00  2.20672874E+00  7.14980160E+00
  5    5    2      O    8   --   7.59782575E+01  9.08870861E+00 -2.03691077E+00  7.09818945E+00
  6    6    5      O    8   --   8.72687726E+01  9.19441678E+00 -1.81356431E+00  7.16871702E+00
  7    7    4      O    8   --   7.92526459E+01  9.14449288E+00  2.20672875E+00  7.14980160E+00
  8    8    5      O    8   --   8.72687726E+01  9.19441678E+00 -1.81356429E+00  7.16871702E+00
  9    9    2      O    8   --   7.59782575E+01  9.08870861E+00 -2.03691078E+00  7.09818945E+00
  10   10   1      O    8   --   7.82402634E+01  9.21510572E+00  1.53367297E+00  7.15115441E+00
  11   11   3      O    8   --   8.78252122E+01  9.28562491E+00  2.45615078E+00  7.19071931E+00
  12   12   2      O    8   --   7.59785008E+01  9.08870798E+00 -8.38626868E-01  7.09818883E+00
  13   13   6      O    8   --   8.20744591E+01  9.35264549E+00 -3.74866450E+00  7.20124745E+00
  14   14   3      O    8   --   8.78251682E+01  9.28562403E+00 -3.02090704E+00  7.19071849E+00
  15   15   5      O    8   --   8.72696296E+01  9.19442098E+00 -6.84650794E+00  7.16872115E+00
  16   16   6      O    8   --   8.20744591E+01  9.35264549E+00 -3.74866447E+00  7.20124745E+00
  17   17   5      O    8   --   8.72696296E+01  9.19442098E+00 -6.84650791E+00  7.16872115E+00
  18   18   3      O    8   --   8.78251682E+01  9.28562403E+00 -3.02090704E+00  7.19071849E+00
  19   19   7      As   33  --   4.09800900E+01  2.96512283E+01  1.31717611E-01  1.21614499E+01
  20   20   7      As   33  --   4.09799946E+01  2.96512269E+01  3.88262733E+00  1.21614484E+01
  21   21   7      As   33  --   4.09799946E+01  2.96512269E+01  3.88262733E+00  1.21614484E+01
  22   22   7      As   33  --   4.09800900E+01  2.96512283E+01  1.31717611E-01  1.21614499E+01
  23   23   8      As   33  --   4.11098684E+01  5.51099609E+01  6.45392522E+00  1.21719261E+01
  24   24   8      As   33  --   4.11098684E+01  5.51099609E+01  6.45392522E+00  1.21719261E+01
  25   25   9      Ag   47  --   1.38596663E+02  4.46464334E+01 -2.91288819E+01  1.83621183E+01
  26   26   9      Ag   47  --   1.38596663E+02  4.46464334E+01 -2.91288819E+01  1.83621183E+01
  27   27   10     Au   79  --   1.44040265E+02  8.21170555E+01  2.20466033E+01  1.85463775E+01
  28   28   10     Au   79  --   1.44040265E+02  8.21170555E+01  2.20466033E+01  1.85463775E+01
  29   29   11     Tl   81  --   1.62581887E+02  8.18891334E+01  8.72263734E+00  1.41792205E+01
  30   30   11     Tl   81  --   1.62581887E+02  8.18891334E+01  8.72263734E+00  1.41792205E+01
------------------------------------------------------------------------------------------------
  Sum                            2.62000335E+03  8.11829572E+02 -4.57946570E-10  3.03999997E+02
```

critic2 took 4.8 s, reading the grids included, with 16 threads (AMD EPYC).

The basins hold 304.000 of the cell's 304 valence electrons, and fill 388.24 of its 388.24 Å³. An atom's charge is the valence count that the calculation gives it, less the electrons N in its basin. Its radius is that of a sphere of the basin's volume.

| Site | Atoms | Fractional position | Valence | N | Charge (e) | Volume (Å³) | Radius (Å) |
| --- | --- | --- | --- | --- | --- | --- | --- |
| Tl | 2 | 0.977 0.868 0.736 | 15 | 14.179 | +0.821 | 24.09 | 1.79 |
| Ag | 2 | 0.006 0.333 0.667 | 19 | 18.362 | +0.638 | 20.54 | 1.70 |
| As1 | 4 | 0.504 0.501 0.664 | 15 | 12.161 | +2.839 | 6.07 | 1.13 |
| As2 | 2 | 0.500 0.164 0.000 | 15 | 12.172 | +2.828 | 6.09 | 1.13 |
| Au | 2 | 0.000 0.315 0.000 | 19 | 18.546 | +0.454 | 21.34 | 1.72 |
| O1 | 2 | 0.346 0.359 0.718 | 6 | 7.151 | -1.151 | 11.59 | 1.40 |
| O2 | 4 | 0.325 0.357 0.090 | 6 | 7.098 | -1.098 | 11.26 | 1.39 |
| O3 | 4 | 0.332 0.407 0.430 | 6 | 7.191 | -1.191 | 13.01 | 1.46 |
| O4 | 2 | 0.665 0.307 0.613 | 6 | 7.150 | -1.150 | 11.74 | 1.41 |
| O5 | 4 | 0.655 0.311 0.235 | 6 | 7.169 | -1.169 | 12.93 | 1.46 |
| O6 | 2 | 0.333 0.023 0.046 | 6 | 7.201 | -1.201 | 12.16 | 1.43 |

For an error bar the charges were found again in r²SCAN with lighter settings: 500 eV, a 2×2×2 mesh, a grid of 80×100×100 points and no rVV10.

```
* Integrated atomic properties
# Integrable properties 1 to 4
# Id   cp   ncp   Name  Z   mult     Volume            Pop             Lap          electrons
  1    1    1      O    8   --   7.83581780E+01  9.21068668E+00  2.24437626E-01  7.15387690E+00
  2    2    2      O    8   --   7.61393808E+01  9.19029594E+00  9.79222153E-01  7.10177018E+00
  3    3    3      O    8   --   8.77240539E+01  9.13130453E+00  3.25706175E-01  7.19117677E+00
  4    4    4      O    8   --   7.93729224E+01  9.09955509E+00  4.20549827E-01  7.15273463E+00
  5    5    2      O    8   --   7.61362879E+01  9.19017955E+00  7.34108940E-01  7.10165344E+00
  6    6    5      O    8   --   8.72414283E+01  9.10524374E+00 -1.60182045E-01  7.16889847E+00
  7    7    4      O    8   --   7.93729224E+01  9.09955509E+00  4.20549826E-01  7.15273463E+00
  8    8    5      O    8   --   8.72414283E+01  9.10524374E+00 -1.60182045E-01  7.16889847E+00
  9    9    2      O    8   --   7.61362879E+01  9.19017955E+00  7.34108940E-01  7.10165344E+00
  10   10   1      O    8   --   7.83581780E+01  9.21068668E+00  2.24437626E-01  7.15387690E+00
  11   11   3      O    8   --   8.77240539E+01  9.13130453E+00  3.25706175E-01  7.19117677E+00
  12   12   2      O    8   --   7.61393808E+01  9.19029594E+00  9.79222153E-01  7.10177018E+00
  13   13   6      O    8   --   8.21230998E+01  9.12540788E+00  8.52684723E-01  7.20322460E+00
  14   14   3      O    8   --   8.77315781E+01  9.13143511E+00 -1.39487397E-01  7.19130797E+00
  15   15   5      O    8   --   8.72280508E+01  9.10511963E+00 -1.80937669E-03  7.16877362E+00
  16   16   6      O    8   --   8.21230998E+01  9.12540788E+00  8.52684723E-01  7.20322460E+00
  17   17   5      O    8   --   8.72280508E+01  9.10511963E+00 -1.80937679E-03  7.16877362E+00
  18   18   3      O    8   --   8.77315781E+01  9.13143511E+00 -1.39487397E-01  7.19130797E+00
  19   19   7      As   33  --   4.09240647E+01  2.94212948E+01 -3.26672604E-01  1.21590582E+01
  20   20   7      As   33  --   4.09240672E+01  2.94212854E+01 -4.78632565E-01  1.21590487E+01
  21   21   7      As   33  --   4.09240672E+01  2.94212854E+01 -4.78632565E-01  1.21590487E+01
  22   22   7      As   33  --   4.09240647E+01  2.94212948E+01 -3.26672604E-01  1.21590582E+01
  23   23   8      As   33  --   4.10722507E+01  2.98002560E+01 -4.11733462E-01  1.21695427E+01
  24   24   8      As   33  --   4.10722507E+01  2.98002560E+01 -4.11733462E-01  1.21695427E+01
  25   25   9      Ag   47  --   1.38580498E+02  4.40353843E+01  1.42093692E+01  1.83606400E+01
  26   26   9      Ag   47  --   1.38580498E+02  4.40353843E+01  1.42093692E+01  1.83606400E+01
  27   27   10     Au   79  --   1.43613334E+02  7.43301856E+01 -2.08150731E+01  1.85406698E+01
  28   28   10     Au   79  --   1.43613334E+02  7.43301856E+01 -2.08150731E+01  1.85406698E+01
  29   29   11     Tl   81  --   1.62832482E+02  7.74593274E+01  4.58751187E+00  1.41776267E+01
  30   30   11     Tl   81  --   1.62832482E+02  7.74593274E+01  4.58751187E+00  1.41776267E+01
------------------------------------------------------------------------------------------------
  Sum                            2.62000335E+03  7.33513923E+02 -7.98143773E-11  3.04000005E+02
```

critic2 took 2.6 s, reading the grids included, with 16 threads (AMD EPYC).

Then they were found with those settings in the hybrid HSE06.

```
       N       E                     dE             d eps       ncg     rms          rms(c)
DAV:   1    -0.194400738353E+03   -0.19440E+03   -0.87336E+00  2888   0.204E+01    0.884E+00
DAV:   2    -0.194514965755E+03   -0.11423E+00   -0.89262E-01  2960   0.665E+00    0.648E+00
DAV:   3    -0.194508990448E+03    0.59753E-02   -0.80723E-02  3568   0.191E+00    0.477E+00
DAV:   4    -0.194502451459E+03    0.65390E-02   -0.10706E-02  2928   0.693E-01    0.350E+00
DAV:   5    -0.194498544824E+03    0.39066E-02   -0.10154E-03  1368   0.306E-01    0.261E+00
DAV:   6    -0.194496359834E+03    0.21850E-02   -0.12226E-03  1408   0.247E-01    0.195E+00
DAV:   7    -0.194495170485E+03    0.11893E-02   -0.73971E-04  1352   0.238E-01    0.148E+00
DAV:   8    -0.194494526992E+03    0.64349E-03   -0.68482E-04  1312   0.223E-01    0.109E+00
DAV:   9    -0.194494192859E+03    0.33413E-03   -0.54543E-04  1200   0.204E-01    0.836E-01
DAV:  10    -0.194494024741E+03    0.16812E-03   -0.44799E-04  1176   0.186E-01    0.612E-01
DAV:  11    -0.194493946219E+03    0.78521E-04   -0.35224E-04  1152   0.167E-01    0.479E-01
DAV:  12    -0.194493913227E+03    0.32993E-04   -0.26897E-04  1152   0.146E-01    0.348E-01
DAV:  13    -0.194493902660E+03    0.10567E-04   -0.19838E-04  1144   0.128E-01    0.274E-01
DAV:  14    -0.194493902196E+03    0.46374E-06   -0.14618E-04  1128   0.108E-01
   1 F= -.19449390E+03 E0= -.19449390E+03  d E =-.612353E-36
```

```
* Integrated atomic properties
# Integrable properties 1 to 4
# Id   cp   ncp   Name  Z   mult     Volume            Pop             Lap          electrons
  1    1    1      O    8   --   7.86719045E+01  9.23194412E+00  2.19413050E-01  7.17513182E+00
  2    2    2      O    8   --   7.65574691E+01  9.21522999E+00  9.93412436E-01  7.12660659E+00
  3    3    3      O    8   --   8.82300502E+01  9.15391963E+00  3.78473215E-01  7.21391947E+00
  4    4    4      O    8   --   7.97094321E+01  9.12112922E+00  4.66510906E-01  7.17426791E+00
  5    5    2      O    8   --   7.65436813E+01  9.21512118E+00  7.39064496E-01  7.12649508E+00
  6    6    5      O    8   --   8.77542673E+01  9.12942916E+00 -2.26022554E-01  7.19318839E+00
  7    7    4      O    8   --   7.97094363E+01  9.12112935E+00  4.66516736E-01  7.17426803E+00
  8    8    5      O    8   --   8.77542805E+01  9.12943034E+00 -2.26028878E-01  7.19318920E+00
  9    9    2      O    8   --   7.65436526E+01  9.21512200E+00  7.39148728E-01  7.12649559E+00
  10   10   1      O    8   --   7.86719102E+01  9.23194473E+00  2.19338179E-01  7.17513239E+00
  11   11   3      O    8   --   8.82300460E+01  9.15392010E+00  3.78485278E-01  7.21391992E+00
  12   12   2      O    8   --   7.65574460E+01  9.21523036E+00  9.93449609E-01  7.12660668E+00
  13   13   6      O    8   --   8.25616036E+01  9.14961734E+00  9.02501380E-01  7.22746249E+00
  14   14   3      O    8   --   8.82360324E+01  9.15400846E+00 -9.76824315E-02  7.21400937E+00
  15   15   5      O    8   --   8.77532179E+01  9.12935023E+00 -3.03305034E-02  7.19310751E+00
  16   16   6      O    8   --   8.25615985E+01  9.14961752E+00  9.02509590E-01  7.22746268E+00
  17   17   5      O    8   --   8.77532467E+01  9.12935163E+00 -3.03400765E-02  7.19310874E+00
  18   18   3      O    8   --   8.82360538E+01  9.15400819E+00 -9.76743736E-02  7.21400877E+00
  19   19   7      As   33  --   4.02100998E+01  2.93686704E+01 -4.11172001E-01  1.21052808E+01
  20   20   7      As   33  --   4.02100161E+01  2.93686691E+01 -5.22290082E-01  1.21052795E+01
  21   21   7      As   33  --   4.02100156E+01  2.93686689E+01 -5.22291364E-01  1.21052797E+01
  22   22   7      As   33  --   4.02100868E+01  2.93686689E+01 -4.11171731E-01  1.21052795E+01
  23   23   8      As   33  --   4.03415574E+01  2.97465943E+01 -4.46466776E-01  1.21146437E+01
  24   24   8      As   33  --   4.03415061E+01  2.97465879E+01 -4.46467865E-01  1.21146377E+01
  25   25   9      Ag   47  --   1.37917271E+02  4.40325637E+01  1.40307808E+01  1.83583597E+01
  26   26   9      Ag   47  --   1.37917265E+02  4.40325634E+01  1.40307698E+01  1.83583593E+01
  27   27   10     Au   79  --   1.43022725E+02  7.43106908E+01 -2.07560918E+01  1.85213461E+01
  28   28   10     Au   79  --   1.43022756E+02  7.43106918E+01 -2.07561753E+01  1.85213465E+01
  29   29   11     Tl   81  --   1.62282369E+02  7.74319254E+01  4.75994905E+00  1.41509061E+01
  30   30   11     Tl   81  --   1.62282356E+02  7.74319262E+01  4.75988243E+00  1.41509061E+01
------------------------------------------------------------------------------------------------
  Sum                            2.62000335E+03  7.33517724E+02 -4.63913352E-11  3.04000005E+02
```

The error bar is the root of the sum of the squares of the two changes in each element's mean. It covers the settings and the choice between these two functionals, and not the choice of how to divide space.

| Element | First run (e) | Lighter settings (e) | HSE06 (e) | ± |
| --- | --- | --- | --- | --- |
| Tl | +0.821 | +0.822 | +0.849 | 0.027 |
| Ag | +0.638 | +0.639 | +0.642 | 0.003 |
| As | +2.835 | +2.837 | +2.892 | 0.054 |
| Au | +0.454 | +0.459 | +0.479 | 0.020 |
| O | -1.157 | -1.159 | -1.183 | 0.023 |

Hirshfeld's rule divides space otherwise. It shares the density at each point among the atoms in proportion to their free, neutral densities, and usually gives smaller charges. Here it was applied to the smooth valence density of the first run.

```
* Integrated atomic properties
# Integrable properties 1 to 4
# Id   cp   ncp   Name  Z   mult     Volume            Pop             Lap          electrons
  1    1    1      O    8   --   5.43285679E+01  8.32933653E+00 -2.18100774E+00  6.29099640E+00
  2    2    2      O    8   --   5.34889852E+01  8.24132498E+00 -2.12666035E+00  6.27096193E+00
  3    3    3      O    8   --   5.87289412E+01  8.38479893E+00 -2.23871690E+00  6.31717891E+00
  4    4    4      O    8   --   5.47051680E+01  8.26010739E+00 -2.18457503E+00  6.29076534E+00
  5    5    2      O    8   --   5.34889040E+01  8.24132868E+00 -2.12325208E+00  6.27096582E+00
  6    6    5      O    8   --   5.96342170E+01  8.30646823E+00 -2.10517280E+00  6.30981972E+00
  7    7    4      O    8   --   5.47051680E+01  8.26010739E+00 -2.18457503E+00  6.29076534E+00
  8    8    5      O    8   --   5.96342170E+01  8.30646823E+00 -2.10517280E+00  6.30981972E+00
  9    9    2      O    8   --   5.34889040E+01  8.24132868E+00 -2.12325208E+00  6.27096582E+00
  10   10   1      O    8   --   5.43285679E+01  8.32933653E+00 -2.18100774E+00  6.29099640E+00
  11   11   3      O    8   --   5.87289412E+01  8.38479893E+00 -2.23871690E+00  6.31717891E+00
  12   12   2      O    8   --   5.34889852E+01  8.24132498E+00 -2.12666035E+00  6.27096193E+00
  13   13   6      O    8   --   5.59329502E+01  8.44213590E+00 -2.14240692E+00  6.31739520E+00
  14   14   3      O    8   --   5.87290106E+01  8.38480036E+00 -2.23981661E+00  6.31718032E+00
  15   15   5      O    8   --   5.96343355E+01  8.30646574E+00 -2.10194522E+00  6.30981697E+00
  16   16   6      O    8   --   5.59329502E+01  8.44213590E+00 -2.14240692E+00  6.31739520E+00
  17   17   5      O    8   --   5.96343355E+01  8.30646574E+00 -2.10194522E+00  6.30981697E+00
  18   18   3      O    8   --   5.87290106E+01  8.38480036E+00 -2.23981661E+00  6.31718032E+00
  19   19   7      As   33  --   1.00862909E+02  3.19349631E+01  5.45388062E+00  1.43641278E+01
  20   20   7      As   33  --   1.00863022E+02  3.19349697E+01  5.45350824E+00  1.43641346E+01
  21   21   7      As   33  --   1.00863022E+02  3.19349697E+01  5.45350824E+00  1.43641346E+01
  22   22   7      As   33  --   1.00862909E+02  3.19349631E+01  5.45388062E+00  1.43641278E+01
  23   23   8      As   33  --   9.82586669E+01  5.73881482E+01  4.94023881E+00  1.43686494E+01
  24   24   8      As   33  --   9.82586669E+01  5.73881482E+01  4.94023881E+00  1.43686494E+01
  25   25   9      Ag   47  --   1.55123677E+02  4.50021025E+01  9.28116204E-01  1.87162073E+01
  26   26   9      Ag   47  --   1.55123677E+02  4.50021025E+01  9.28116204E-01  1.87162073E+01
  27   27   10     Au   79  --   1.47508300E+02  8.23221210E+01  5.90990091E-01  1.87563554E+01
  28   28   10     Au   79  --   1.47508300E+02  8.23221210E+01  5.90990091E-01  1.87563554E+01
  29   29   11     Tl   81  --   1.98714023E+02  8.24357145E+01  2.07681969E+00  1.47354432E+01
  30   30   11     Tl   81  --   1.98714023E+02  8.24357145E+01  2.07681969E+00  1.47354432E+01
------------------------------------------------------------------------------------------------
  Sum                            2.62000335E+03  8.11829572E+02 -2.51567656E-11  3.03999997E+02
```

critic2 took 17.7 s, reading the grids included, with 16 threads (AMD EPYC).

| Element | Valence | Mean N | Hirshfeld charge (e) | Bader charge (e) |
| --- | --- | --- | --- | --- |
| Tl | 15 | 14.735 | +0.265 | +0.821 |
| Ag | 19 | 18.716 | +0.284 | +0.638 |
| As | 15 | 14.366 | +0.634 | +2.835 |
| Au | 19 | 18.756 | +0.244 | +0.454 |
| O | 6 | 6.299 | -0.299 | -1.157 |

The nominal charges are oxidation states that were assumed with the composition, and not calculated, so they need not be this structure's. Against them the mean Bader charges are Tl +0.82 for +1 (82%), Ag +0.64 for +1 (64%), As +2.84 for +5 (57%), Au +0.45 for +1 (45%) and O -1.16 for -2 (58%).

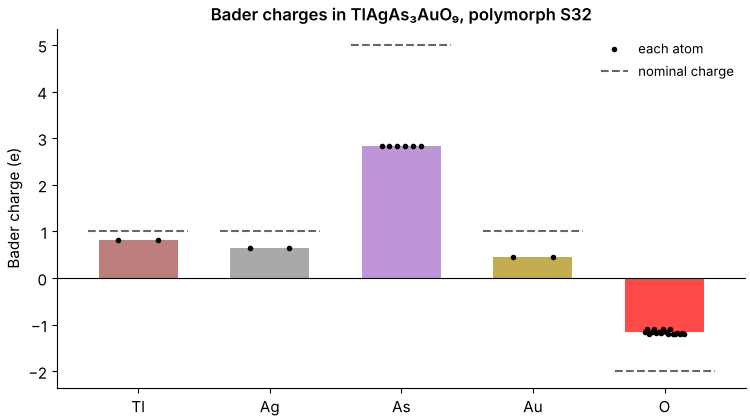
The Bader charge of each atom (dots) and each element's mean (bars), with the assumed nominal charges (dashed).

Neighbours are pairs with no third atom in the sphere that they span, and within 1.2 times either atom's nearest distance, with each distance scaled by the two covalent radii. A contact with under a fifth of the density of the densest one between the same elements is left out, as is one whose line dips twice. Along each pair's straight line the density of all electrons was interpolated, and its least value found. That lies close to the bond critical point of an unbent bond. It is low where closed shells touch, and higher where electrons are shared. Its place divides the distance into two radii.

| Pair | Distance (Å) | In the cell | Least density (e/Å³) | First radius (Å) | Second radius (Å) |
| --- | --- | --- | --- | --- | --- |
| As2–O5 | 1.806 | 4 | 1.088 | 0.85 | 0.96 |
| As1–O5 | 1.810 | 4 | 1.073 | 0.85 | 0.96 |
| As1–O3 | 1.816 | 4 | 1.064 | 0.85 | 0.96 |
| As1–O3 | 1.829 | 4 | 1.033 | 0.86 | 0.97 |
| As2–O6 | 1.829 | 4 | 1.033 | 0.86 | 0.97 |
| As1–O1 | 1.848 | 4 | 0.985 | 0.87 | 0.98 |
| As1–O4 | 1.852 | 4 | 0.977 | 0.87 | 0.98 |
| As1–O2 | 1.899 | 4 | 0.874 | 0.89 | 1.01 |
| As2–O2 | 1.901 | 4 | 0.872 | 0.89 | 1.01 |
| Au–O2 | 2.041 | 4 | 0.770 | 1.08 | 0.96 |
| Ag–O1 | 2.129 | 2 | 0.538 | 1.11 | 1.02 |
| Ag–O4 | 2.130 | 2 | 0.537 | 1.11 | 1.02 |
| Ag–Au | 2.913 | 4 | 0.219 | 1.40 | 1.51 |
| Tl–Ag | 2.984 | 2 | 0.192 | 1.52 | 1.46 |
| Au–Au | 3.135 | 1 | 0.173 | 1.57 | 1.57 |
| Tl–Au | 3.278 | 4 | 0.129 | 1.61 | 1.67 |

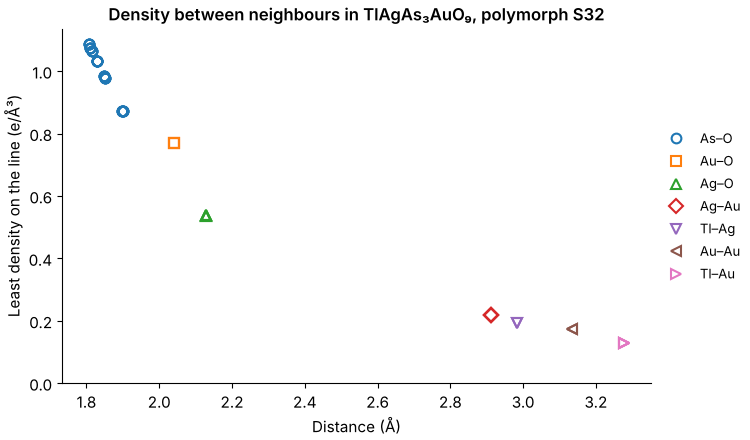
The least electron density on the straight line between each pair of neighbours, against their distance.

This is the density in e/Å³ along the densest contact of each pair of elements, against the share of the way from the first atom to the second.

| Share | As–O, 1.81 Å | Au–O, 2.04 Å | Ag–O, 2.13 Å | Ag–Au, 2.91 Å | Tl–Ag, 2.98 Å | Au–Au, 3.14 Å | Tl–Au, 3.28 Å |
| --- | --- | --- | --- | --- | --- | --- | --- |
| 0.15 | 63.5 | 74.7 | 25.6 | 14.5 | 18.5 | 14.8 | 14.2 |
| 0.20 | 26.9 | 23 | 15.5 | 7 | 7.53 | 6.01 | 5.23 |
| 0.25 | 10.2 | 11.6 | 9.34 | 2.87 | 2.99 | 2.48 | 1.94 |
| 0.30 | 4.08 | 6.09 | 4.83 | 1.22 | 1.29 | 1.09 | 0.814 |
| 0.35 | 1.99 | 3.17 | 2.4 | 0.578 | 0.634 | 0.536 | 0.393 |
| 0.40 | 1.3 | 1.72 | 1.25 | 0.324 | 0.358 | 0.3 | 0.218 |
| 0.45 | 1.1 | 1.06 | 0.736 | 0.233 | 0.236 | 0.201 | 0.146 |
| 0.50 | 1.11 | 0.806 | 0.555 | 0.223 | 0.193 | 0.173 | 0.13 |
| 0.55 | 1.25 | 0.783 | 0.561 | 0.281 | 0.208 | 0.201 | 0.158 |
| 0.60 | 1.53 | 0.939 | 0.718 | 0.434 | 0.294 | 0.3 | 0.243 |
| 0.65 | 1.99 | 1.29 | 1.06 | 0.776 | 0.522 | 0.536 | 0.438 |
| 0.70 | 2.69 | 1.9 | 1.66 | 1.55 | 1.1 | 1.09 | 0.898 |
| 0.75 | 3.71 | 2.87 | 2.65 | 3.38 | 2.59 | 2.48 | 2.05 |
| 0.80 | 5.02 | 4.29 | 4.16 | 7.73 | 6.43 | 6.01 | 5.1 |
| 0.85 | 6.75 | 6.09 | 6.15 | 18.3 | 13.9 | 14.8 | 13 |

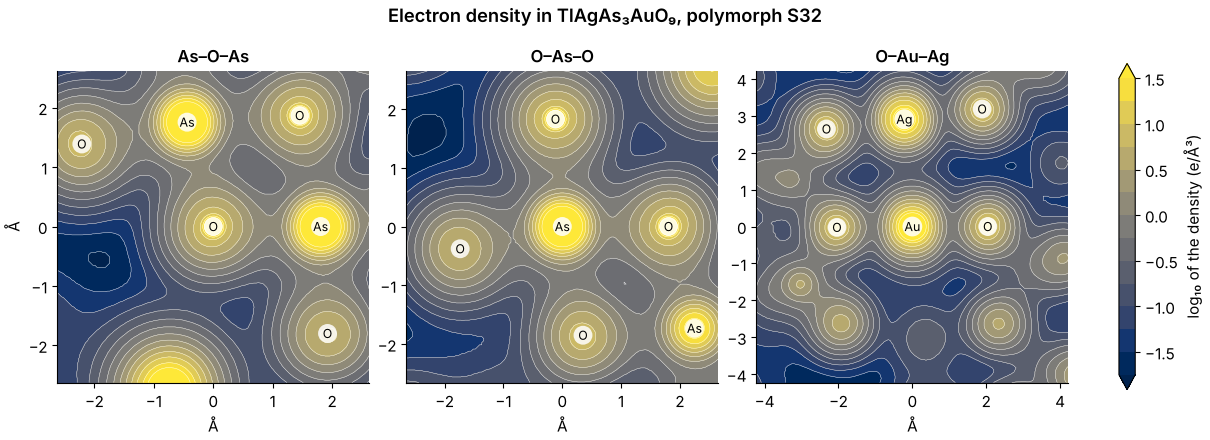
The density of all electrons in planes through As–O–As, O–As–O and O–Au–Ag, with contours a quarter of a decade apart. Atoms within 0.35 Å of a plane are labelled.

The electron localisation function, ELF, is near 1 where electrons pair, 0.5 in a uniform gas, and near 0 between closed shells. It was found from the smooth valence orbitals on a grid of 40×54×54 points, so it is only qualitative near a nucleus, and means nothing inside the cores. These are its values along the same lines.

| Share | As–O | Au–O | Ag–O | Ag–Au | Tl–Ag | Au–Au | Tl–Au |
| --- | --- | --- | --- | --- | --- | --- | --- |
| 0.25 | 0.42 | 0.59 | 0.61 | 0.53 | 0.23 | 0.51 | 0.29 |
| 0.30 | 0.52 | 0.52 | 0.55 | 0.40 | 0.36 | 0.42 | 0.40 |
| 0.35 | 0.61 | 0.40 | 0.43 | 0.27 | 0.41 | 0.34 | 0.36 |
| 0.40 | 0.68 | 0.27 | 0.27 | 0.18 | 0.34 | 0.26 | 0.26 |
| 0.45 | 0.71 | 0.18 | 0.14 | 0.13 | 0.24 | 0.17 | 0.15 |
| 0.50 | 0.72 | 0.16 | 0.11 | 0.14 | 0.16 | 0.12 | 0.12 |
| 0.55 | 0.76 | 0.29 | 0.22 | 0.23 | 0.14 | 0.17 | 0.18 |
| 0.60 | 0.80 | 0.56 | 0.48 | 0.33 | 0.19 | 0.26 | 0.29 |
| 0.65 | 0.82 | 0.76 | 0.76 | 0.40 | 0.28 | 0.34 | 0.36 |
| 0.70 | 0.81 | 0.83 | 0.85 | 0.47 | 0.39 | 0.42 | 0.42 |
| 0.75 | 0.76 | 0.83 | 0.85 | 0.54 | 0.52 | 0.51 | 0.50 |

| Pair | Mean ELF where the density is least |
| --- | --- |
| As–O | 0.68 |
| Au–O | 0.21 |
| Ag–O | 0.13 |
| Ag–Au | 0.13 |
| Tl–Ag | 0.15 |
| Au–Au | 0.12 |
| Tl–Au | 0.12 |

Its maxima above 0.6 that lie over 0.45 Å from every nucleus mark bonding pairs, lone pairs, or the closed outer shell of an anion or a cation. One this close to a heavy atom can lie inside its core. In a void with almost no density the function is unreliable. Those over 0.5 Å beyond the nearest atom's covalent radius aren't listed. This is the highest beside each site.

| Nearest site | ELF | Fractional position | Distance (Å) | Next nearest | Its distance (Å) |
| --- | --- | --- | --- | --- | --- |
| O2 | 0.90 | 0.650 0.352 0.944 | 0.66 | As1 | 2.11 |
| O1 | 0.90 | 0.650 0.611 0.204 | 0.57 | As1 | 2.04 |
| O4 | 0.89 | 0.350 0.722 0.463 | 0.55 | As1 | 1.99 |
| O5 | 0.89 | 0.650 0.000 0.278 | 0.56 | As1 | 2.00 |
| O6 | 0.89 | 0.675 0.926 0.870 | 0.63 | As2 | 2.09 |
| O3 | 0.89 | 0.250 0.444 0.444 | 0.61 | As1 | 2.07 |
| Au | 0.65 | 0.950 0.685 0.944 | 0.52 | O2 | 1.74 |
| Ag | 0.63 | 0.950 0.333 0.704 | 0.52 | O4 | 1.80 |

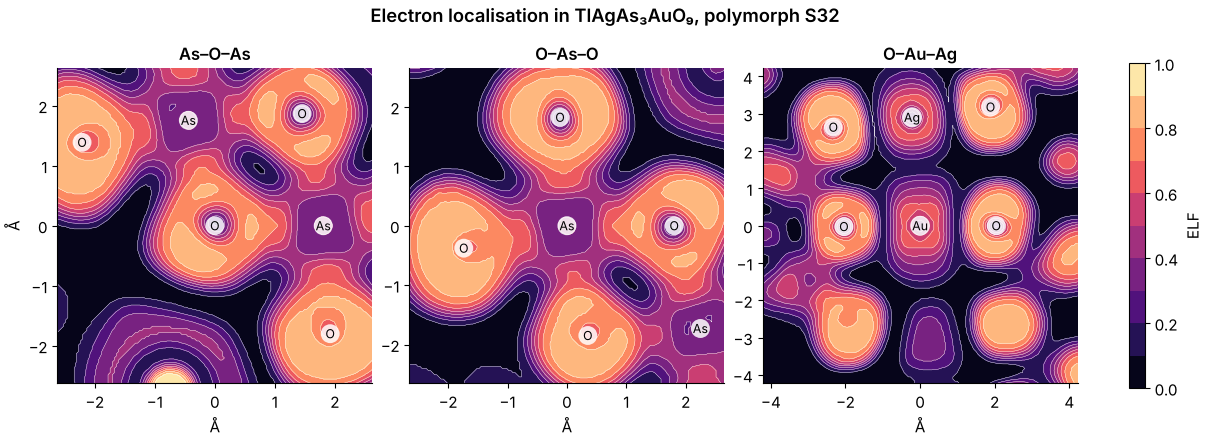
The electron localisation function of the valence electrons in planes through As–O–As, O–As–O and O–Au–Ag. Atoms within 0.35 Å of a plane are labelled, and values inside their cores mean nothing. Any specks or ragged edges where the density is low are numerical noise.

VASP averages an electron's electrostatic energy in the smooth density over a small sphere round each nucleus. Between atoms of one element, a lower energy tends to bind the core electrons more tightly. It isn't a core level, which also feels exchange and correlation, and the true shape of the atom's own shells inside its sphere. So calculated core levels can split by more or less. These are VASP's values in eV, with the atoms in order of atomic number.

```
 average (electrostatic) potential at core
       1-120.8172       2-121.0587       3-120.3755       4-120.8093       5-121.0587
       6-120.4382       7-120.8093       8-120.4382       9-121.0587      10-120.8172
      11-120.3755      12-121.0587      13-120.3778      14-120.3754      15-120.4382
      16-120.3778      17-120.4382      18-120.3755      19 -39.7669      20 -39.7669
      21 -39.7669      22 -39.7669      23 -39.7461      24 -39.7461      25 -94.7384
      26 -94.7384      27 -95.3930      28 -95.3930      29 -53.8111      30 -53.8111
```

| Site | Energy at the core (eV) | Below the element's mean (eV) | Madelung potential of the Bader charges (V) | Of the nominal charges (V) |
| --- | --- | --- | --- | --- |
| Tl | -53.811 | 0.00 | -8.66 | -12.50 |
| Ag | -94.738 | 0.00 | -7.80 | -12.94 |
| As1 | -39.767 | +0.01 | -30.27 | -52.52 |
| As2 | -39.746 | -0.01 | -30.04 | -52.25 |
| Au | -95.393 | 0.00 | -6.53 | -13.13 |
| O1 | -120.817 | +0.18 | +15.96 | +28.04 |
| O2 | -121.059 | +0.42 | +14.74 | +27.18 |
| O3 | -120.375 | -0.26 | +16.69 | +28.70 |
| O4 | -120.809 | +0.17 | +16.13 | +28.46 |
| O5 | -120.438 | -0.20 | +16.53 | +28.87 |
| O6 | -120.378 | -0.26 | +16.92 | +28.99 |

The Madelung potentials are Ewald sums over point charges at the other nuclei. A higher one binds electrons more tightly, but it leaves out the atom's own charge and the shapes of its neighbours, so it need not follow small shifts. Their energy, E = ½ Σ qV, is -14.66 eV per atom with the Bader charges and -44.50 with the nominal ones.
